# The melt: density, structure, diffusion and viscosity: Ce2Zn3Te4F6, polymorph S1

The nominal charges in Ce2Zn3Te4F6 are Ce +4, Zn +2, Te -2 and F -1.

Classical molecular dynamics of the melt in a learned interatomic potential, with diffusion from mean squared displacements and viscosity from the Green–Kubo relation. A melt has no memory of a polymorph, so this holds for the composition. The box holds 240 atoms for 82 ps, so the melt cannot part into two liquids or lose a gas as a real one might, and diffusion in so small a box is somewhat too slow. The nuclei are classical, and the potential has no explicit electrons.

A box of 240 atoms was melted at 1960 K and drawn out into a cube. Copies were run at 1.05, 1.2 and 1.35 times 1230 K, from which a slab of polymorph S1 showed signs of melting beside its melt in the runs on the crystal. The melting point may lie well below that. Each settled for 12 ps and was measured for 20 ps at zero pressure, and then ran for 50 ps at its mean volume with a weak thermostat. The time step was 2 fs.

A run is left out if it swelled to over 2.5 times the volume of the crystal at rest, as when something boils off, or if its volume drifted steadily by over 6% from the first three tenths of the measured stretch to the last three. So is any run hotter than one that swelled.

| T (K) | Volume over the crystal's | Drift (%) | Kept |
| --- | --- | --- | --- |
| 1290 | 1.17 ± 0.02 | -1.8 | yes |
| 1480 | 1.19 ± 0.01 | -0.5 | yes |
| 1660 | 1.23 ± 0.02 | -2.8 | yes |

## Density and heat capacity

The enthalpy is measured from the crystal at rest, whose volume is 21.59 Å³ per atom. Errors are from five blocks, and are doubled, since a melt's blocks are correlated. The density is 1.66054 × 73.384/V, where 73.384 is the mean atomic mass.

| T set (K) | T found (K) | Enthalpy (meV/atom) | V (Å³/atom) | Density (g/cm³) |
| --- | --- | --- | --- | --- |
| 1290 | 1297 | 495.6 ± 9.5 | 25.30 ± 0.33 | 4.816 ± 0.062 |
| 1480 | 1465 | 557.4 ± 12.4 | 25.63 ± 0.16 | 4.754 ± 0.030 |
| 1660 | 1659 | 621.2 ± 13.6 | 26.49 ± 0.46 | 4.601 ± 0.081 |

A melt that is still settling, or boiling, shows a drift. These are successive tenths of each measured stretch, as the enthalpy and V.

| Tenth | 1290 K | 1480 K | 1660 K |
| --- | --- | --- | --- |
| 1 | 505.8, 25.25 | 584.0, 25.92 | 645.5, 26.47 |
| 2 | 509.2, 25.54 | 560.1, 25.19 | 647.9, 27.60 |
| 3 | 504.8, 26.01 | 542.7, 25.55 | 637.3, 27.28 |
| 4 | 498.5, 25.69 | 542.0, 26.27 | 605.0, 26.49 |
| 5 | 483.3, 25.22 | 569.3, 25.84 | 596.0, 26.05 |
| 6 | 476.7, 25.22 | 564.0, 25.43 | 617.6, 25.83 |
| 7 | 490.9, 24.68 | 563.4, 25.85 | 613.8, 26.10 |
| 8 | 490.6, 25.01 | 562.8, 25.44 | 621.1, 25.79 |
| 9 | 507.6, 25.56 | 533.2, 25.01 | 631.9, 26.32 |
| 10 | 488.2, 24.85 | 552.7, 25.82 | 595.7, 26.96 |

A straight line's slope is Σ (T − T̄) y / Σ (T − T̄)², with the temperatures found, and its error is from the points' errors or their scatter, whichever is larger. With y = ln V the expansion is 8.37/65635 = 128 ± 60 × 10⁻⁶/K, and with y the enthalpy the heat capacity is 22746/65635 = 0.3466 meV/K per atom, or 4.02 ± 0.54 k.

## Structure

g(r) is the density of one element's atoms at a distance r from another's, over their mean density. It was gathered in steps of 0.05 Å, and is printed in steps of 0.1 Å from the first that isn't empty.

At 1290 K:

| r (Å) | F–F | F–Zn | F–Te | F–Ce | Zn–Zn | Zn–Te | Zn–Ce | Te–Te | Te–Ce | Ce–Ce |
| --- | --- | --- | --- | --- | --- | --- | --- | --- | --- | --- |
| 1.65 | 0 | 0.01 | 0 | 0 | 0 | 0 | 0 | 0 | 0 | 0 |
| 1.75 | 0 | 0.25 | 0 | 0 | 0 | 0 | 0 | 0 | 0 | 0 |
| 1.85 | 0 | 0.69 | 0 | 0.01 | 0 | 0 | 0 | 0 | 0 | 0 |
| 1.95 | 0 | 0.91 | 0 | 0.17 | 0 | 0 | 0 | 0 | 0 | 0 |
| 2.05 | 0.01 | 0.82 | 0 | 1.96 | 0 | 0 | 0 | 0 | 0 | 0 |
| 2.15 | 0.11 | 0.50 | 0 | 6.73 | 0.01 | 0 | 0 | 0 | 0 | 0 |
| 2.25 | 0.46 | 0.30 | 0 | 12.00 | 0.01 | 0.16 | 0 | 0 | 0 | 0 |
| 2.35 | 1.25 | 0.25 | 0 | 11.68 | 0.02 | 1.41 | 0 | 0 | 0 | 0 |
| 2.45 | 2.15 | 0.18 | 0 | 9.16 | 0.08 | 4.51 | 0 | 0.01 | 0 | 0 |
| 2.55 | 3.25 | 0.13 | 0.01 | 5.75 | 0.17 | 7.21 | 0 | 0.19 | 0 | 0 |
| 2.65 | 3.67 | 0.12 | 0.03 | 3.58 | 0.37 | 6.83 | 0 | 0.69 | 0 | 0 |
| 2.75 | 4.00 | 0.13 | 0.05 | 2.26 | 0.47 | 5.29 | 0 | 1.19 | 0 | 0 |
| 2.85 | 3.72 | 0.12 | 0.10 | 1.50 | 0.70 | 3.45 | 0 | 1.12 | 0.01 | 0 |
| 2.95 | 3.44 | 0.14 | 0.20 | 1.09 | 0.84 | 2.18 | 0 | 0.72 | 0.06 | 0 |
| 3.05 | 3.16 | 0.15 | 0.29 | 0.86 | 1.09 | 1.40 | 0.01 | 0.49 | 0.20 | 0 |
| 3.15 | 2.77 | 0.15 | 0.42 | 0.74 | 1.26 | 0.99 | 0.02 | 0.43 | 0.41 | 0 |
| 3.25 | 2.42 | 0.20 | 0.53 | 0.62 | 1.46 | 0.83 | 0.08 | 0.46 | 0.55 | 0.01 |
| 3.35 | 2.23 | 0.21 | 0.61 | 0.64 | 1.60 | 0.70 | 0.12 | 0.48 | 0.64 | 0.05 |
| 3.45 | 1.90 | 0.22 | 0.66 | 0.64 | 1.84 | 0.76 | 0.17 | 0.69 | 0.55 | 0.16 |
| 3.55 | 1.83 | 0.23 | 0.72 | 0.71 | 1.96 | 0.75 | 0.21 | 0.80 | 0.55 | 0.55 |
| 3.65 | 1.58 | 0.28 | 0.77 | 0.78 | 1.95 | 0.78 | 0.29 | 1.11 | 0.51 | 1.16 |
| 3.75 | 1.59 | 0.29 | 0.73 | 0.83 | 2.02 | 0.80 | 0.45 | 1.36 | 0.46 | 2.33 |
| 3.85 | 1.57 | 0.32 | 0.74 | 0.92 | 2.01 | 0.87 | 0.50 | 1.63 | 0.41 | 3.48 |
| 3.95 | 1.59 | 0.37 | 0.72 | 1.09 | 2.11 | 0.95 | 0.60 | 1.95 | 0.39 | 4.17 |
| 4.05 | 1.61 | 0.39 | 0.67 | 1.26 | 2.07 | 1.03 | 0.61 | 2.25 | 0.40 | 5.02 |
| 4.15 | 1.68 | 0.39 | 0.61 | 1.41 | 1.96 | 1.09 | 0.61 | 2.38 | 0.42 | 5.25 |
| 4.25 | 1.77 | 0.41 | 0.60 | 1.59 | 1.96 | 1.05 | 0.58 | 2.44 | 0.39 | 5.13 |
| 4.35 | 1.90 | 0.43 | 0.52 | 1.64 | 1.71 | 1.16 | 0.58 | 2.58 | 0.46 | 5.21 |
| 4.45 | 1.88 | 0.49 | 0.53 | 1.82 | 1.69 | 1.12 | 0.50 | 2.50 | 0.45 | 4.58 |
| 4.55 | 1.90 | 0.52 | 0.48 | 1.94 | 1.58 | 1.10 | 0.56 | 2.43 | 0.45 | 4.09 |
| 4.65 | 1.82 | 0.50 | 0.46 | 2.17 | 1.44 | 1.20 | 0.51 | 2.22 | 0.56 | 3.13 |
| 4.75 | 1.60 | 0.54 | 0.45 | 2.15 | 1.35 | 1.14 | 0.49 | 2.02 | 0.57 | 2.29 |
| 4.85 | 1.56 | 0.57 | 0.46 | 2.17 | 1.24 | 1.14 | 0.50 | 1.78 | 0.65 | 1.78 |
| 4.95 | 1.47 | 0.57 | 0.49 | 2.09 | 1.17 | 1.13 | 0.48 | 1.49 | 0.63 | 1.29 |
| 5.05 | 1.44 | 0.59 | 0.50 | 2.02 | 1.06 | 1.14 | 0.53 | 1.25 | 0.68 | 1.01 |
| 5.15 | 1.40 | 0.64 | 0.52 | 2.03 | 1.11 | 1.12 | 0.51 | 1.07 | 0.71 | 0.97 |
| 5.25 | 1.44 | 0.65 | 0.55 | 1.86 | 1.04 | 1.19 | 0.55 | 0.90 | 0.76 | 0.78 |
| 5.35 | 1.50 | 0.66 | 0.61 | 1.72 | 1.01 | 1.19 | 0.57 | 0.74 | 0.73 | 0.88 |
| 5.45 | 1.43 | 0.67 | 0.61 | 1.60 | 0.93 | 1.21 | 0.55 | 0.74 | 0.74 | 0.75 |
| 5.55 | 1.42 | 0.70 | 0.64 | 1.50 | 1.10 | 1.24 | 0.59 | 0.71 | 0.77 | 0.80 |
| 5.65 | 1.44 | 0.72 | 0.67 | 1.49 | 0.98 | 1.29 | 0.64 | 0.68 | 0.78 | 0.82 |
| 5.75 | 1.45 | 0.74 | 0.68 | 1.46 | 0.96 | 1.30 | 0.61 | 0.76 | 0.78 | 0.76 |
| 5.85 | 1.41 | 0.75 | 0.71 | 1.46 | 1.03 | 1.32 | 0.66 | 0.77 | 0.75 | 0.85 |
| 5.95 | 1.40 | 0.75 | 0.74 | 1.51 | 1.04 | 1.36 | 0.68 | 0.84 | 0.73 | 0.88 |

At 1480 K:

| r (Å) | F–F | F–Zn | F–Te | F–Ce | Zn–Zn | Zn–Te | Zn–Ce | Te–Te | Te–Ce | Ce–Ce |
| --- | --- | --- | --- | --- | --- | --- | --- | --- | --- | --- |
| 1.65 | 0 | 0.03 | 0 | 0 | 0 | 0 | 0 | 0 | 0 | 0 |
| 1.75 | 0 | 0.27 | 0 | 0 | 0 | 0 | 0 | 0 | 0 | 0 |
| 1.85 | 0 | 0.82 | 0 | 0 | 0 | 0 | 0 | 0 | 0 | 0 |
| 1.95 | 0 | 1.06 | 0 | 0.33 | 0 | 0 | 0 | 0 | 0 | 0 |
| 2.05 | 0.03 | 0.83 | 0 | 2.55 | 0 | 0 | 0 | 0 | 0 | 0 |
| 2.15 | 0.17 | 0.51 | 0 | 7.33 | 0 | 0.01 | 0 | 0 | 0 | 0 |
| 2.25 | 0.60 | 0.41 | 0 | 11.22 | 0.01 | 0.33 | 0 | 0 | 0 | 0 |
| 2.35 | 1.41 | 0.31 | 0 | 10.91 | 0.07 | 1.75 | 0 | 0 | 0 | 0 |
| 2.45 | 2.30 | 0.24 | 0.01 | 8.41 | 0.15 | 4.28 | 0 | 0.02 | 0 | 0 |
| 2.55 | 3.13 | 0.17 | 0.02 | 5.66 | 0.28 | 6.40 | 0 | 0.21 | 0 | 0 |
| 2.65 | 3.57 | 0.18 | 0.04 | 3.58 | 0.46 | 6.36 | 0 | 0.61 | 0 | 0 |
| 2.75 | 3.83 | 0.16 | 0.08 | 2.32 | 0.61 | 4.88 | 0 | 1.02 | 0.01 | 0 |
| 2.85 | 3.68 | 0.18 | 0.14 | 1.58 | 0.78 | 3.32 | 0 | 0.99 | 0.03 | 0 |
| 2.95 | 3.26 | 0.16 | 0.23 | 1.26 | 0.95 | 2.22 | 0 | 0.79 | 0.10 | 0 |
| 3.05 | 2.92 | 0.18 | 0.33 | 0.99 | 1.14 | 1.59 | 0.02 | 0.65 | 0.23 | 0 |
| 3.15 | 2.72 | 0.17 | 0.44 | 0.79 | 1.25 | 1.24 | 0.04 | 0.53 | 0.44 | 0 |
| 3.25 | 2.42 | 0.19 | 0.54 | 0.81 | 1.26 | 0.88 | 0.08 | 0.53 | 0.58 | 0 |
| 3.35 | 2.21 | 0.20 | 0.65 | 0.72 | 1.72 | 0.82 | 0.15 | 0.63 | 0.60 | 0.05 |
| 3.45 | 2.02 | 0.25 | 0.65 | 0.63 | 1.74 | 0.82 | 0.21 | 0.75 | 0.69 | 0.24 |
| 3.55 | 1.84 | 0.30 | 0.70 | 0.72 | 1.76 | 0.82 | 0.31 | 0.96 | 0.60 | 0.56 |
| 3.65 | 1.74 | 0.28 | 0.74 | 0.81 | 1.79 | 0.85 | 0.38 | 1.08 | 0.54 | 1.27 |
| 3.75 | 1.60 | 0.31 | 0.74 | 0.90 | 1.80 | 0.83 | 0.50 | 1.36 | 0.50 | 2.30 |
| 3.85 | 1.65 | 0.35 | 0.72 | 1.02 | 1.93 | 0.93 | 0.57 | 1.60 | 0.38 | 3.55 |
| 3.95 | 1.62 | 0.37 | 0.66 | 1.13 | 1.75 | 0.92 | 0.64 | 1.90 | 0.44 | 3.93 |
| 4.05 | 1.60 | 0.41 | 0.65 | 1.27 | 1.71 | 0.95 | 0.76 | 2.10 | 0.38 | 4.90 |
| 4.15 | 1.72 | 0.43 | 0.61 | 1.40 | 1.73 | 1.02 | 0.73 | 2.17 | 0.40 | 4.98 |
| 4.25 | 1.84 | 0.46 | 0.57 | 1.60 | 1.69 | 1.06 | 0.61 | 2.38 | 0.40 | 4.99 |
| 4.35 | 1.81 | 0.49 | 0.54 | 1.72 | 1.63 | 1.00 | 0.63 | 2.34 | 0.45 | 4.95 |
| 4.45 | 1.89 | 0.50 | 0.50 | 1.80 | 1.52 | 1.05 | 0.52 | 2.39 | 0.46 | 4.63 |
| 4.55 | 1.84 | 0.54 | 0.49 | 1.92 | 1.38 | 1.05 | 0.58 | 2.18 | 0.48 | 3.83 |
| 4.65 | 1.74 | 0.54 | 0.49 | 2.04 | 1.31 | 1.09 | 0.52 | 2.11 | 0.55 | 3.10 |
| 4.75 | 1.64 | 0.54 | 0.46 | 2.15 | 1.36 | 1.09 | 0.52 | 1.93 | 0.54 | 2.35 |
| 4.85 | 1.59 | 0.59 | 0.48 | 2.08 | 1.25 | 1.08 | 0.49 | 1.76 | 0.61 | 1.80 |
| 4.95 | 1.48 | 0.62 | 0.48 | 2.11 | 1.20 | 1.10 | 0.53 | 1.57 | 0.61 | 1.57 |
| 5.05 | 1.45 | 0.63 | 0.51 | 2.03 | 1.15 | 1.13 | 0.53 | 1.34 | 0.65 | 1.19 |
| 5.15 | 1.48 | 0.64 | 0.53 | 1.96 | 1.14 | 1.13 | 0.55 | 1.21 | 0.69 | 1.06 |
| 5.25 | 1.46 | 0.65 | 0.54 | 1.88 | 1.07 | 1.16 | 0.56 | 0.99 | 0.69 | 0.97 |
| 5.35 | 1.45 | 0.69 | 0.60 | 1.76 | 1.02 | 1.21 | 0.57 | 0.93 | 0.70 | 0.78 |
| 5.45 | 1.50 | 0.73 | 0.64 | 1.62 | 1.04 | 1.22 | 0.59 | 0.86 | 0.69 | 0.88 |
| 5.55 | 1.45 | 0.70 | 0.62 | 1.59 | 1.02 | 1.23 | 0.61 | 0.82 | 0.77 | 0.79 |
| 5.65 | 1.50 | 0.73 | 0.66 | 1.54 | 0.99 | 1.27 | 0.62 | 0.79 | 0.74 | 0.93 |
| 5.75 | 1.46 | 0.74 | 0.66 | 1.51 | 0.98 | 1.29 | 0.66 | 0.80 | 0.71 | 0.84 |
| 5.85 | 1.46 | 0.75 | 0.68 | 1.48 | 1.00 | 1.33 | 0.64 | 0.85 | 0.70 | 0.99 |
| 5.95 | 1.42 | 0.77 | 0.71 | 1.56 | 1.03 | 1.35 | 0.65 | 0.89 | 0.72 | 0.91 |

At 1660 K:

| r (Å) | F–F | F–Zn | F–Te | F–Ce | Zn–Zn | Zn–Te | Zn–Ce | Te–Te | Te–Ce | Ce–Ce |
| --- | --- | --- | --- | --- | --- | --- | --- | --- | --- | --- |
| 1.65 | 0 | 0.06 | 0 | 0 | 0 | 0 | 0 | 0 | 0 | 0 |
| 1.75 | 0 | 0.34 | 0 | 0 | 0 | 0 | 0 | 0 | 0 | 0 |
| 1.85 | 0 | 0.80 | 0 | 0.01 | 0 | 0 | 0 | 0 | 0 | 0 |
| 1.95 | 0 | 0.93 | 0 | 0.50 | 0 | 0 | 0 | 0 | 0 | 0 |
| 2.05 | 0.05 | 0.82 | 0 | 2.72 | 0 | 0 | 0 | 0 | 0 | 0 |
| 2.15 | 0.22 | 0.59 | 0 | 7.65 | 0 | 0.01 | 0 | 0 | 0 | 0 |
| 2.25 | 0.66 | 0.39 | 0 | 11.27 | 0.01 | 0.32 | 0 | 0 | 0 | 0 |
| 2.35 | 1.48 | 0.26 | 0 | 10.77 | 0.11 | 1.82 | 0 | 0 | 0 | 0 |
| 2.45 | 2.34 | 0.19 | 0.01 | 8.58 | 0.17 | 4.62 | 0 | 0.02 | 0 | 0 |
| 2.55 | 3.07 | 0.16 | 0.02 | 5.75 | 0.43 | 6.60 | 0 | 0.19 | 0 | 0 |
| 2.65 | 3.56 | 0.17 | 0.05 | 3.68 | 0.47 | 6.09 | 0 | 0.70 | 0 | 0 |
| 2.75 | 3.68 | 0.19 | 0.08 | 2.46 | 0.66 | 4.90 | 0 | 0.93 | 0.01 | 0 |
| 2.85 | 3.58 | 0.15 | 0.15 | 1.75 | 0.91 | 3.39 | 0 | 1.04 | 0.03 | 0 |
| 2.95 | 3.37 | 0.16 | 0.23 | 1.25 | 1.03 | 2.25 | 0 | 0.81 | 0.12 | 0 |
| 3.05 | 3.13 | 0.17 | 0.35 | 0.95 | 1.20 | 1.58 | 0.02 | 0.61 | 0.24 | 0 |
| 3.15 | 2.77 | 0.18 | 0.43 | 0.91 | 1.36 | 1.12 | 0.04 | 0.58 | 0.47 | 0 |
| 3.25 | 2.46 | 0.21 | 0.55 | 0.81 | 1.57 | 0.93 | 0.11 | 0.60 | 0.59 | 0.01 |
| 3.35 | 2.13 | 0.21 | 0.56 | 0.75 | 1.54 | 0.87 | 0.17 | 0.58 | 0.59 | 0.06 |
| 3.45 | 2.05 | 0.25 | 0.62 | 0.72 | 1.74 | 0.83 | 0.22 | 0.86 | 0.62 | 0.23 |
| 3.55 | 1.88 | 0.26 | 0.70 | 0.76 | 1.70 | 0.90 | 0.28 | 0.94 | 0.59 | 0.61 |
| 3.65 | 1.79 | 0.29 | 0.72 | 0.87 | 1.79 | 0.83 | 0.43 | 1.17 | 0.49 | 1.33 |
| 3.75 | 1.70 | 0.29 | 0.72 | 0.91 | 1.90 | 0.84 | 0.50 | 1.26 | 0.47 | 2.33 |
| 3.85 | 1.71 | 0.35 | 0.70 | 1.03 | 1.83 | 0.87 | 0.54 | 1.61 | 0.43 | 3.52 |
| 3.95 | 1.66 | 0.33 | 0.70 | 1.13 | 1.77 | 0.92 | 0.64 | 1.77 | 0.41 | 4.26 |
| 4.05 | 1.66 | 0.40 | 0.63 | 1.29 | 1.80 | 0.90 | 0.66 | 1.95 | 0.38 | 4.80 |
| 4.15 | 1.76 | 0.41 | 0.62 | 1.41 | 1.66 | 1.01 | 0.66 | 2.09 | 0.37 | 4.97 |
| 4.25 | 1.85 | 0.44 | 0.58 | 1.58 | 1.61 | 1.06 | 0.66 | 2.18 | 0.41 | 5.10 |
| 4.35 | 1.89 | 0.47 | 0.54 | 1.70 | 1.56 | 1.08 | 0.60 | 2.20 | 0.43 | 4.90 |
| 4.45 | 1.88 | 0.50 | 0.53 | 1.80 | 1.50 | 1.06 | 0.55 | 2.29 | 0.45 | 4.21 |
| 4.55 | 1.85 | 0.52 | 0.50 | 1.95 | 1.42 | 1.07 | 0.51 | 2.16 | 0.49 | 3.85 |
| 4.65 | 1.74 | 0.55 | 0.50 | 2.08 | 1.33 | 1.06 | 0.54 | 2.10 | 0.49 | 3.10 |
| 4.75 | 1.66 | 0.57 | 0.48 | 2.10 | 1.31 | 1.11 | 0.51 | 1.91 | 0.51 | 2.29 |
| 4.85 | 1.59 | 0.59 | 0.50 | 2.11 | 1.09 | 1.10 | 0.53 | 1.76 | 0.57 | 2.10 |
| 4.95 | 1.53 | 0.62 | 0.51 | 2.09 | 1.12 | 1.14 | 0.50 | 1.59 | 0.60 | 1.57 |
| 5.05 | 1.48 | 0.62 | 0.52 | 2.06 | 1.16 | 1.10 | 0.50 | 1.41 | 0.63 | 1.22 |
| 5.15 | 1.51 | 0.62 | 0.54 | 1.97 | 1.02 | 1.11 | 0.54 | 1.17 | 0.73 | 1.22 |
| 5.25 | 1.46 | 0.66 | 0.59 | 1.89 | 1.04 | 1.14 | 0.55 | 1.10 | 0.71 | 0.93 |
| 5.35 | 1.52 | 0.70 | 0.60 | 1.77 | 0.99 | 1.17 | 0.60 | 0.96 | 0.71 | 0.94 |
| 5.45 | 1.44 | 0.69 | 0.62 | 1.68 | 1.00 | 1.20 | 0.59 | 0.89 | 0.74 | 0.91 |
| 5.55 | 1.43 | 0.74 | 0.64 | 1.63 | 0.95 | 1.25 | 0.61 | 0.80 | 0.74 | 0.89 |
| 5.65 | 1.45 | 0.76 | 0.65 | 1.57 | 1.03 | 1.25 | 0.58 | 0.82 | 0.72 | 0.91 |
| 5.75 | 1.47 | 0.73 | 0.68 | 1.53 | 0.96 | 1.25 | 0.58 | 0.86 | 0.77 | 0.91 |
| 5.85 | 1.46 | 0.76 | 0.68 | 1.54 | 1.00 | 1.31 | 0.63 | 0.84 | 0.75 | 0.97 |
| 5.95 | 1.42 | 0.77 | 0.69 | 1.53 | 1.05 | 1.32 | 0.66 | 0.86 | 0.75 | 0.96 |

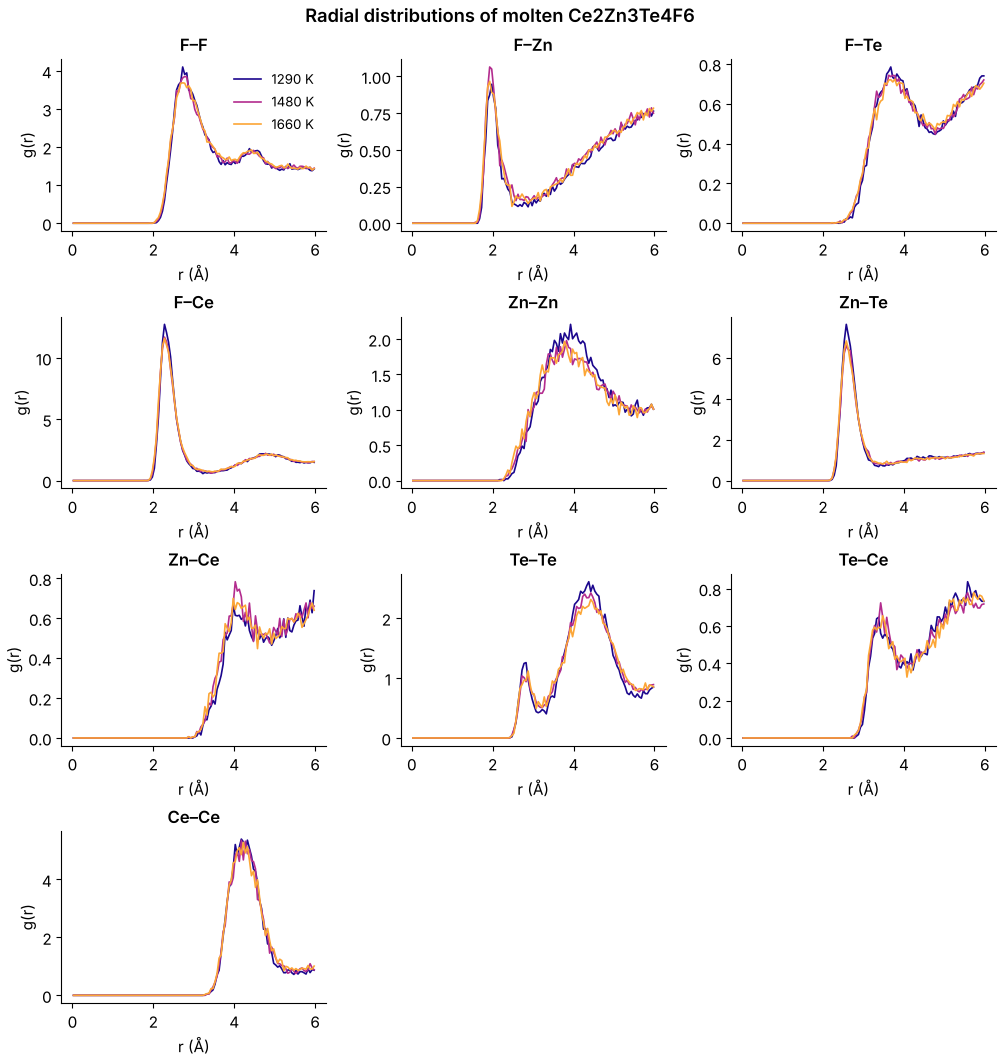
The radial distribution of each pair of elements in molten Ce2Zn3Te4F6, at 1290, 1480 and 1660 K.

The number of neighbours is the integral of 4πr²ρ g(r) out to the minimum after the first peak, on the finer steps. A peak under 0.8 doesn't count, and a pair is left out unless g(r), smoothed, then falls to under 1 and under 0.6 of the peak within the range gathered.

| T (K) | Pair | Peak (Å) | Height | Minimum (Å) | Of the second round the first | Of the first round the second |
| --- | --- | --- | --- | --- | --- | --- |
| 1290 | F–Zn | 1.98 | 0.9 | 2.65 | 0.18 | 0.35 |
| 1480 | F–Zn | 1.93 | 1.1 | 2.80 | 0.22 | 0.44 |
| 1660 | F–Zn | 1.93 | 1.0 | 2.90 | 0.22 | 0.44 |
| 1290 | F–Ce | 2.27 | 12.7 | 3.35 | 2.30 | 6.89 |
| 1480 | F–Ce | 2.27 | 11.7 | 3.45 | 2.31 | 6.94 |
| 1660 | F–Ce | 2.27 | 11.6 | 3.45 | 2.30 | 6.89 |
| 1290 | Zn–Zn | 3.93 | 2.2 | 5.45 | 6.84 | 6.84 |
| 1480 | Zn–Zn | 3.83 | 2.0 | 5.75 | 7.38 | 7.38 |
| 1660 | Zn–Zn | 3.78 | 2.0 | 5.80 | 7.21 | 7.21 |
| 1290 | Zn–Te | 2.58 | 7.6 | 3.40 | 3.40 | 2.55 |
| 1480 | Zn–Te | 2.58 | 6.6 | 3.60 | 3.56 | 2.67 |
| 1660 | Zn–Te | 2.58 | 6.8 | 3.75 | 3.70 | 2.78 |
| 1290 | Te–Te | 2.83 | 1.3 | 3.20 | 0.52 | 0.52 |
| 1480 | Te–Te | 2.88 | 1.1 | 3.25 | 0.56 | 0.56 |
| 1660 | Te–Te | 2.88 | 1.1 | 3.20 | 0.51 | 0.51 |
| 1290 | Ce–Ce | 4.17 | 5.4 | 5.50 | 6.80 | 6.80 |
| 1480 | Ce–Ce | 4.17 | 5.3 | 5.55 | 6.80 | 6.80 |
| 1660 | Ce–Ce | 4.23 | 5.3 | 5.60 | 6.77 | 6.77 |

The same integral, out to about a covalent bond's length, shows bonds between elements that were given negative nominal charges, which those charges don't allow for. The crystal's are counted for as many atoms.

| T (K) | Pair | Within (Å) | Bonds in the box |
| --- | --- | --- | --- |
| crystal at rest | Te–Te | 3.15 | 16.0 |
| 1290 | Te–Te | 3.15 | 15.8 |
| 1480 | Te–Te | 3.15 | 15.6 |
| 1660 | Te–Te | 3.15 | 15.2 |

## Diffusion

The mean squared displacement of F, in Å²:

| Time (ps) | 1290 K | 1480 K | 1660 K |
| --- | --- | --- | --- |
| 0.1 | 0.52 | 0.64 | 0.69 |
| 0.2 | 0.84 | 1.07 | 1.19 |
| 0.3 | 1.09 | 1.43 | 1.60 |
| 0.4 | 1.34 | 1.79 | 2.02 |
| 0.7 | 1.98 | 2.80 | 3.21 |
| 1.2 | 2.86 | 4.31 | 5.04 |
| 1.9 | 4.00 | 6.39 | 7.43 |
| 3.1 | 5.74 | 9.73 | 11.30 |
| 5.0 | 8.39 | 14.73 | 17.11 |
| 7.5 | 11.84 | 21.14 | 24.59 |
| 10.0 | 14.90 | 26.72 | 31.77 |
| 12.5 | 17.65 | 31.88 | 37.94 |
| 15.0 | 20.90 | 37.89 | 43.87 |
| 17.5 | 24.29 | 43.35 | 48.61 |
| 20.0 | 26.99 | 49.19 | 53.84 |

The mean squared displacement of Zn, in Å²:

| Time (ps) | 1290 K | 1480 K | 1660 K |
| --- | --- | --- | --- |
| 0.1 | 0.32 | 0.39 | 0.41 |
| 0.2 | 0.76 | 1.00 | 1.03 |
| 0.3 | 1.19 | 1.61 | 1.68 |
| 0.4 | 1.52 | 2.13 | 2.23 |
| 0.7 | 2.21 | 3.43 | 3.63 |
| 1.2 | 3.20 | 5.37 | 5.74 |
| 1.9 | 4.45 | 7.94 | 8.57 |
| 3.1 | 6.56 | 12.27 | 13.25 |
| 5.0 | 9.76 | 18.94 | 20.59 |
| 7.5 | 13.21 | 26.87 | 29.73 |
| 10.0 | 16.43 | 35.22 | 38.59 |
| 12.5 | 19.46 | 43.20 | 46.84 |
| 15.0 | 22.35 | 50.72 | 53.76 |
| 17.5 | 25.54 | 58.55 | 61.81 |
| 20.0 | 27.94 | 65.61 | 67.82 |

The mean squared displacement of Te, in Å²:

| Time (ps) | 1290 K | 1480 K | 1660 K |
| --- | --- | --- | --- |
| 0.1 | 0.19 | 0.23 | 0.25 |
| 0.2 | 0.47 | 0.60 | 0.65 |
| 0.3 | 0.71 | 0.95 | 1.04 |
| 0.4 | 0.90 | 1.24 | 1.39 |
| 0.7 | 1.27 | 1.93 | 2.25 |
| 1.2 | 1.71 | 2.91 | 3.47 |
| 1.9 | 2.28 | 4.20 | 5.02 |
| 3.1 | 3.22 | 6.36 | 7.51 |
| 5.0 | 4.63 | 9.55 | 11.32 |
| 7.5 | 6.40 | 13.44 | 16.50 |
| 10.0 | 8.07 | 17.55 | 21.07 |
| 12.5 | 9.67 | 21.59 | 25.79 |
| 15.0 | 11.10 | 25.59 | 30.55 |
| 17.5 | 12.42 | 29.85 | 34.83 |
| 20.0 | 13.60 | 34.87 | 39.04 |

The mean squared displacement of Ce, in Å²:

| Time (ps) | 1290 K | 1480 K | 1660 K |
| --- | --- | --- | --- |
| 0.1 | 0.15 | 0.18 | 0.19 |
| 0.2 | 0.34 | 0.42 | 0.46 |
| 0.3 | 0.51 | 0.64 | 0.70 |
| 0.4 | 0.65 | 0.84 | 0.93 |
| 0.7 | 0.98 | 1.36 | 1.53 |
| 1.2 | 1.41 | 2.07 | 2.37 |
| 1.9 | 1.91 | 2.94 | 3.42 |
| 3.1 | 2.64 | 4.18 | 5.10 |
| 5.0 | 3.64 | 5.95 | 7.77 |
| 7.5 | 4.71 | 8.17 | 10.76 |
| 10.0 | 5.36 | 10.27 | 13.69 |
| 12.5 | 6.00 | 12.53 | 16.24 |
| 15.0 | 6.59 | 14.37 | 18.50 |
| 17.5 | 7.49 | 16.54 | 20.61 |
| 20.0 | 8.09 | 18.58 | 22.05 |

D is a sixth of the slope between a tenth and four tenths of the run, with an error from resampling the atoms. The table has it in 10⁻⁵ cm²/s, which is a tenth of an Å²/ps.

| Element | 1290 K | 1480 K | 1660 K |
| --- | --- | --- | --- |
| F | 2.06 ± 0.14 | 3.79 ± 0.28 | 4.06 ± 0.28 |
| Zn | 2.03 ± 0.17 | 5.21 ± 0.54 | 5.26 ± 0.50 |
| Te | 1.00 ± 0.08 | 2.78 ± 0.24 | 3.08 ± 0.28 |
| Ce | 0.48 ± 0.06 | 1.40 ± 0.19 | 1.60 ± 0.19 |

## Viscosity

The viscosity is V/kT times the integral of a shear stress's correlation with itself. Five independent shear stresses were followed, each in two halves of the run, and the error is the standard error of those ten. The table has the integral in mPa s against its upper limit.

| Limit (ps) | 1290 K | 1480 K | 1660 K |
| --- | --- | --- | --- |
| 0.2 | 1.94 ± 0.09 | 1.78 ± 0.11 | 1.42 ± 0.06 |
| 0.4 | 2.71 ± 0.15 | 2.36 ± 0.20 | 1.85 ± 0.10 |
| 0.6 | 3.31 ± 0.18 | 2.81 ± 0.31 | 2.06 ± 0.14 |
| 0.8 | 3.71 ± 0.19 | 3.09 ± 0.38 | 2.25 ± 0.18 |
| 1.0 | 4.05 ± 0.22 | 3.42 ± 0.45 | 2.33 ± 0.18 |
| 1.2 | 4.39 ± 0.23 | 3.55 ± 0.50 | 2.35 ± 0.20 |
| 1.4 | 4.83 ± 0.33 | 3.75 ± 0.59 | 2.27 ± 0.23 |
| 1.6 | 5.10 ± 0.45 | 4.00 ± 0.70 | 2.19 ± 0.24 |
| 1.8 | 5.41 ± 0.56 | 4.23 ± 0.81 | 2.19 ± 0.28 |
| 2.0 | 5.71 ± 0.65 | 4.38 ± 0.94 | 2.23 ± 0.31 |
| 2.2 | 5.72 ± 0.71 | 4.41 ± 0.99 | 2.29 ± 0.37 |
| 2.4 | 5.89 ± 0.80 | 4.55 ± 1.03 | 2.30 ± 0.42 |
| 2.6 | 6.07 ± 0.91 | 4.74 ± 1.08 | 2.30 ± 0.46 |
| 2.8 | 6.35 ± 0.98 | 5.04 ± 1.16 | 2.39 ± 0.48 |
| 3.0 | 6.53 ± 1.06 | 5.23 ± 1.22 | 2.61 ± 0.49 |
| 3.2 | 6.79 ± 1.11 | 5.50 ± 1.25 | 2.76 ± 0.53 |
| 3.4 | 7.00 ± 1.18 | 5.73 ± 1.33 | 2.83 ± 0.54 |
| 3.6 | 7.22 ± 1.24 | 5.87 ± 1.43 | 2.94 ± 0.56 |
| 3.8 | 7.55 ± 1.29 | 6.07 ± 1.51 | 3.04 ± 0.60 |
| 4.0 | 7.75 ± 1.39 | 6.09 ± 1.52 | 3.01 ± 0.65 |

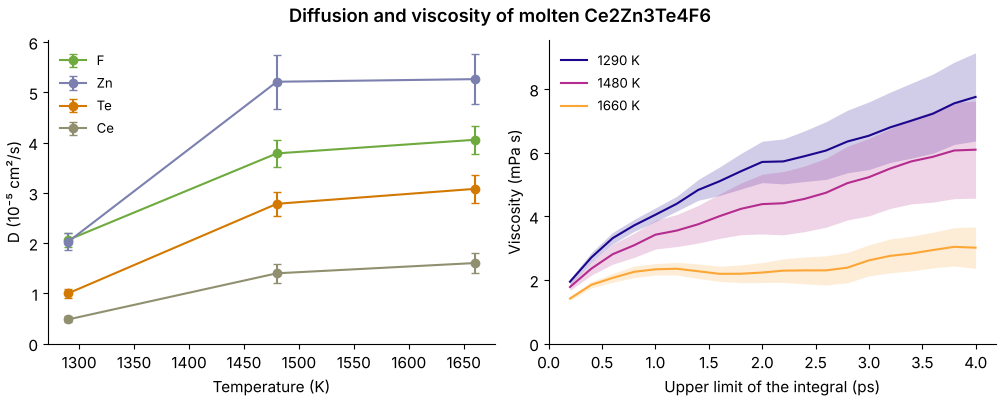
Each element's diffusion coefficient in molten Ce2Zn3Te4F6 against temperature (left), and the Green–Kubo integral of its shear stress with its standard error (right). Its noise grows with the limit, so a viscosity is read from the first stretch that rises by under 15%, if there is one, and leaves out any later drift.

Noise grows with the limit, so the value taken is the mean over the first stretch, from 0.6, 1, 1.4 or 2 ps to twice that, in which the integral rises by under 15%. Half that stretch's change is added to its error in quadrature. Failing such a stretch the last is used, and gives only a lower limit if the rise is larger than the error. At 1290 K it is over 6.60 ± 1.45 mPa s, from 2 to 4 ps. At 1480 K it is over 5.24 ± 1.49 mPa s, from 2 to 4 ps. At 1660 K it is 2.25 ± 0.23 mPa s, from 0.6 to 1.2 ps.

In the runs of the melt the potential warned, for 61% of the configurations, that its answers are less reliable.
